# The electronic properties of each polymorph of Dy5Al2N3F12

The nominal charges in Dy5Al2N3F12 are Dy +3, Al +3, N -3 and F -1. A search with a learned interatomic potential found its low states, of which a few were chosen to stand for the rest. The states were relaxed in DFT (VASP 6.6.1, r²SCAN+rVV10, PAW, a cutoff of 600 eV, no spin-orbit coupling and no U), keeping their symmetry. They were picked by the potential's energies, as the lowest states of the close polymorphs and of some unlike ones, so some low states are left out. The relaxations used a coarser k-mesh than the final energies and bands. The 4f electrons of Dy were held in the core. A structure is given by its space group, its conventional cell in Å and degrees, and one atom of each site, with its Wyckoff position and fractional coordinates. Wave vectors and meshes refer to the primitive cell that was calculated, which isn't always the one printed. An atom's neighbours are those within 1.2 times the distance of its nearest, with each distance scaled by the two atoms' covalent radii, and any within the sum of those radii.

The states, with their space group (at a looser tolerance than in the listed structures), their energy in meV per atom above the lowest in DFT and in the learned potential, their volume in Å³/atom, and their r²SCAN+rVV10 gap in eV:
S1 (an ordered state), P1: 0.0, 0.0, 13.23, 4.19
S2 (an ordered state), P1: +7.5, +9.3, 13.21, 3.89
S4 (an ordered state), P1: +9.0, +10.2, 13.11, 3.96
S8 (an ordered state), P1: +9.9, +11.6, 13.09, 4.02
S6 (an ordered state), P1: +10.4, +11.2, 13.32, 4.18
S5 (an ordered state), P1: +11.3, +10.9, 13.35, 3.73
S3 (an ordered state), P1: +13.1, +9.9, 13.66, 2.89
S7 (an ordered state), P1: +16.1, +11.2, 13.33, 4.15
S21 (an ordered state), P1: +21.4, +14.9, 13.88, 3.02
S61 (an ordered state), P1: +22.9, +18.4, 13.92, 2.85
S303 (an ordered state), P1: +30.0, +29.9, 12.61, 4.25
S704 (an ordered state), P1: +31.4, +39.0, 13.27, 3.95
S526 (an ordered state), P21/m: +31.5, +35.2, 12.10, 4.22

The polymorphs in DFT, with the static energy of the lowest state calculated for each, in meV per atom above the lowest of all and then against the competing mixture:
S1: 0.0, +150.5
S2: +7.5, +158.0
S4: +9.0, +159.4
S8: +9.9, +160.4
S6: +10.4, +160.8
S5: +11.3, +161.8
S3: +13.1, +163.6
S7: +16.1, +166.6
S21: +21.4, +171.9
S61: +22.9, +173.4
S303: +30.0, +180.5
S704: +31.4, +181.8
S526: +31.5, +181.9
With the potential's free energies shifted by DFT, the lowest polymorph with DFT and its free energy above the products in meV per atom are S1 at +147.8 at 100 K, S1 at +143.8 at 300 K, S1 at +140.6 at 450 K, S1 at +137.3 at 600 K and S1 at +130.8 at 900 K.

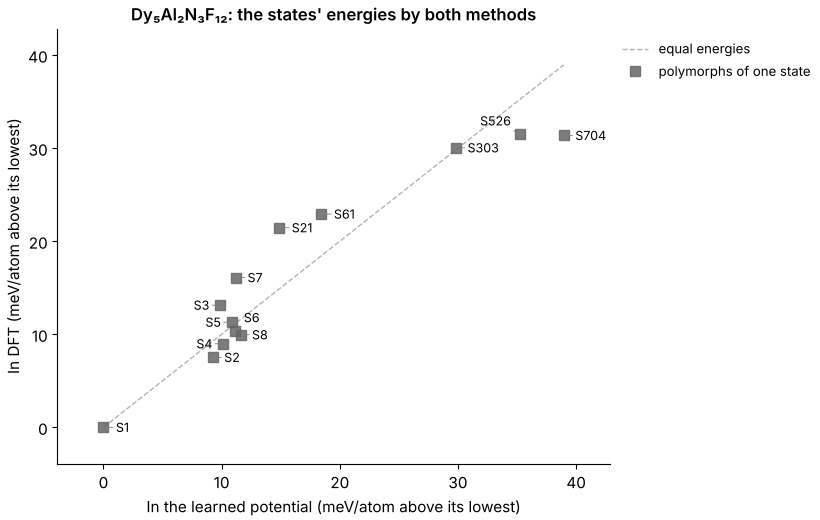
The static energies of the 13 states relaxed in r²SCAN+rVV10 against the learned potential's, by polymorph. Both put S1 lowest. After a common shift the two differ by 3.7 meV/atom, as a root mean square.

## Each polymorph's properties

The polymorphs' properties are for static structures, with no thermal expansion and no shift of the gap by vibrations.

Polymorph S1, which is taken as one ordered structure:
volume: 13.23 Å³/atom
r²SCAN+rVV10 gap: 4.193 eV
r²SCAN+rVV10 direct gap: 4.193 eV
mean inverse hole mass: 0.21 per electron mass
mean inverse electron mass: 1.64 per electron mass

Polymorph S2, which is taken as one ordered structure:
volume: 13.21 Å³/atom
r²SCAN+rVV10 gap: 3.888 eV
r²SCAN+rVV10 direct gap: 3.892 eV
mean inverse hole mass: 0.75 per electron mass
mean inverse electron mass: 1.61 per electron mass

Polymorph S4, which is taken as one ordered structure:
volume: 13.11 Å³/atom
r²SCAN+rVV10 gap: 3.959 eV
r²SCAN+rVV10 direct gap: 3.959 eV
mean inverse hole mass: 0.77 per electron mass
mean inverse electron mass: 1.69 per electron mass

Polymorph S8, which is taken as one ordered structure:
volume: 13.09 Å³/atom
r²SCAN+rVV10 gap: 4.016 eV
r²SCAN+rVV10 direct gap: 4.016 eV
mean inverse hole mass: 0.74 per electron mass
mean inverse electron mass: 1.73 per electron mass

Polymorph S6, which is taken as one ordered structure:
volume: 13.32 Å³/atom
r²SCAN+rVV10 gap: 4.181 eV
r²SCAN+rVV10 direct gap: 4.181 eV
mean inverse hole mass: 0.74 per electron mass
mean inverse electron mass: 1.77 per electron mass

Polymorph S5, which is taken as one ordered structure:
volume: 13.35 Å³/atom
r²SCAN+rVV10 gap: 3.727 eV
r²SCAN+rVV10 direct gap: 3.735 eV
mean inverse hole mass: 0.73 per electron mass
mean inverse electron mass: 1.46 per electron mass

Polymorph S3, which is taken as one ordered structure:
volume: 13.66 Å³/atom
r²SCAN+rVV10 gap: 2.893 eV
r²SCAN+rVV10 direct gap: 2.901 eV
mean inverse hole mass: 0.78 per electron mass
mean inverse electron mass: 1.29 per electron mass

Polymorph S7, which is taken as one ordered structure:
volume: 13.33 Å³/atom
r²SCAN+rVV10 gap: 4.149 eV
r²SCAN+rVV10 direct gap: 4.304 eV
mean inverse hole mass: 0.22 per electron mass
mean inverse electron mass: 1.70 per electron mass

Polymorph S21, which is taken as one ordered structure:
volume: 13.88 Å³/atom
r²SCAN+rVV10 gap: 3.015 eV
r²SCAN+rVV10 direct gap: 3.030 eV
mean inverse hole mass: 0.63 per electron mass
mean inverse electron mass: 1.73 per electron mass

Polymorph S61, which is taken as one ordered structure:
volume: 13.92 Å³/atom
r²SCAN+rVV10 gap: 2.846 eV
r²SCAN+rVV10 direct gap: 2.854 eV
mean inverse hole mass: 0.63 per electron mass
mean inverse electron mass: 1.69 per electron mass

Polymorph S303, which is taken as one ordered structure:
volume: 12.61 Å³/atom
r²SCAN+rVV10 gap: 4.250 eV
r²SCAN+rVV10 direct gap: 4.317 eV
mean inverse hole mass: 0.24 per electron mass
mean inverse electron mass: 1.51 per electron mass

Polymorph S704, which is taken as one ordered structure:
volume: 13.27 Å³/atom
r²SCAN+rVV10 gap: 3.951 eV
r²SCAN+rVV10 direct gap: 4.005 eV
mean inverse hole mass: 0.06 per electron mass
mean inverse electron mass: 1.68 per electron mass

Polymorph S526, which is taken as one ordered structure:
volume: 12.10 Å³/atom
r²SCAN+rVV10 gap: 4.216 eV
r²SCAN+rVV10 direct gap: 4.216 eV
mean inverse hole mass: 0.07 per electron mass
mean inverse electron mass: 0.68 per electron mass

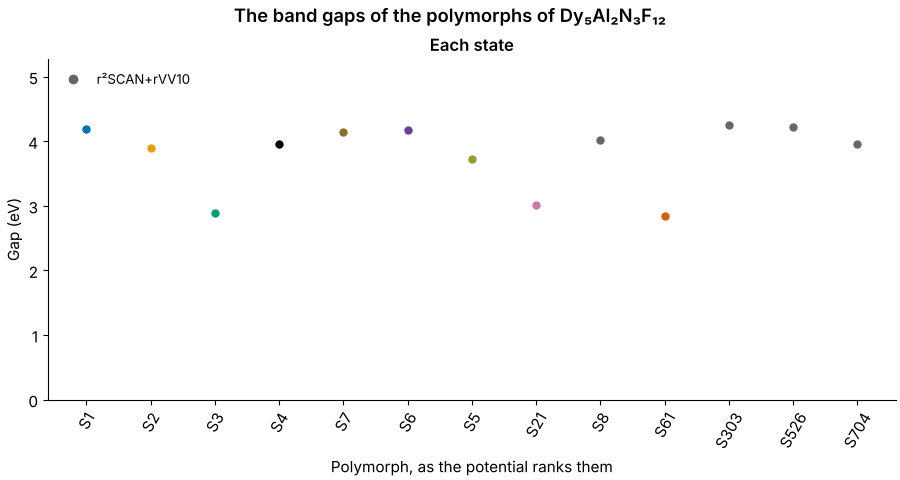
The gaps of each polymorph's states that have DFT; in r²SCAN+rVV10 S1 has 4.19 eV.

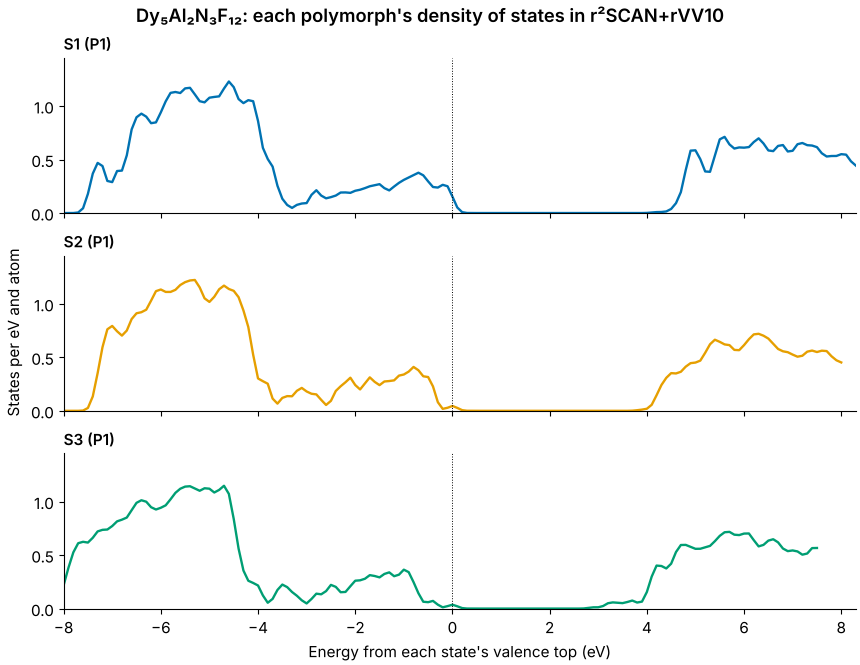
The density of states of S1, S2 and S3, the lowest 3 polymorphs in the potential at 300 K that have DFT. Each state's valence top is put at 0, and each is smeared by 0.1 eV.
